# Powder patterns and thermal motion: Na2Li3In2Cu3Ag2Sn4S2O12, polymorph F1

DFT here is VASP in r²SCAN+rVV10.

The nominal charges in Na2Li3In2Cu3Ag2Sn4S2O12 are Na +1, Li +1, In +1, Cu +1, Ag +1, Sn +4, S -2 and O -2.

The phonons here are calculated in the learned interatomic potential that was used for the structure search.

A powder pattern is how a laboratory would recognise the phase. The lines' places follow from the cell by Bragg's law, λ = 2d sin θ, and their strengths from the structure factor F = Σ f·exp(−2π² g·U·g)·exp(2πi g·r), summed over the atoms. Here g is the reciprocal vector of length 1/d, r an atom's place, U its tensor of mean square displacements, and f its scattering strength. For X-rays f starts at the atomic number and falls with sin θ/λ, and for neutrons it's a fixed length, which doesn't grow with the atomic number. Both come from standard tables for neutral, natural atoms. The wavelength is set to λ = 1.5406 Å (copper Kα₁) throughout.

Polymorph F1's values are those of ordering F1-1 (P1, 30 atoms) alone. It stands for 100% of the weight at 300 K, which is its own and that of any other orderings that weren't calculated and are assigned to it. It is periodic, so disorder among the sites isn't included.

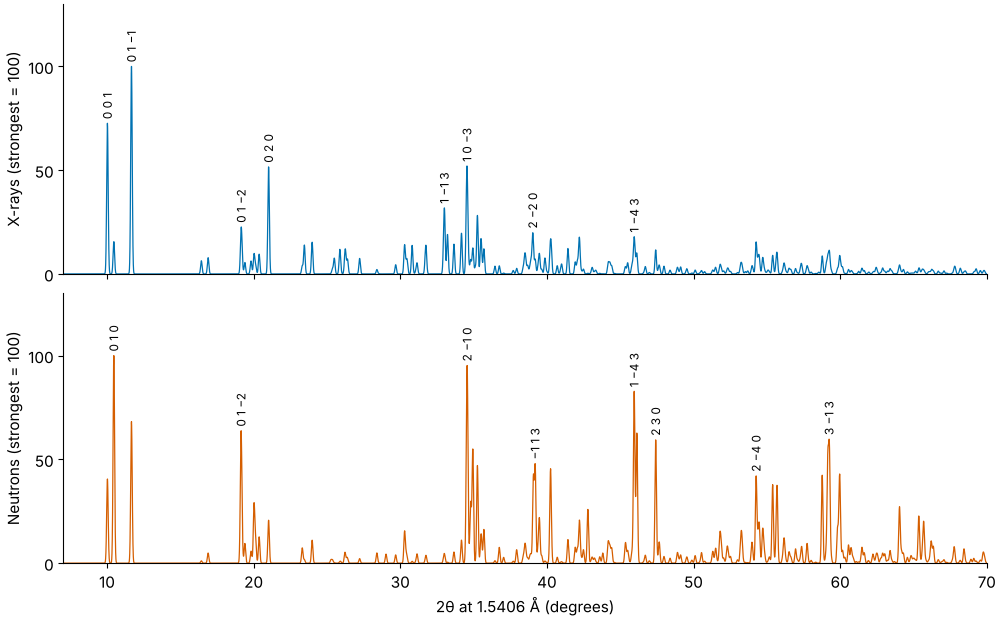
The calculated powder pattern of F1, for X-rays (top) and neutrons (bottom). Lines are given a full width of 0.12°, and some strong peaks are labelled, in the conventional cell of F1, by the reflection that adds the most at their top.

## Polymorph F1

DFT's static cell, in P1, has a = 5.366, b = 8.980 and c = 9.381 Å, with α = 110.6°, β = 90.2° and γ = 91.8°. The thermal strain comes from the learned potential's phonons in twelve strained cells. To first order it is the elastic compliance times Σ E·γ/V, where E is a mode's energy with its zero-point part, γ its Grüneisen tensor and V the volume. At 300 K that gives 0.50%, 0.56% and 0.41% along a, b and c. The cell then has a = 5.392, b = 9.030 and c = 9.419 Å, with α = 110.6°, β = 90.1° and γ = 91.7°, which is 1.5% larger in volume. The fractional coordinates are left as DFT's.

### Thermal motion

An atom of mass m has U = Σ E·e·e*/(m·ω²), averaged over the mesh's wave vectors and summed over the branches, where E is a mode's energy with its zero-point part and e the atom's part of its eigenvector. These come from the learned potential's harmonic phonons, on a mesh of 12×8×6. A finite mesh misses a little of the longest waves' motion. At 300 K the distinct sites have the following, in Å², with B = 8π²U for the mean.

| Element and Wyckoff letter | x | y | z | Least U | Middle | Greatest | Mean U | B |
| --- | --- | --- | --- | --- | --- | --- | --- | --- |
| Li a | 0.8505 | 0.0732 | 0.5328 | 0.0097 | 0.0104 | 0.0264 | 0.0155 | 1.22 |
| Li a | 0.8482 | 0.4010 | 0.6736 | 0.0096 | 0.0125 | 0.0181 | 0.0134 | 1.06 |
| Li a | 0.3193 | 0.0528 | 0.0427 | 0.0097 | 0.0103 | 0.0188 | 0.0129 | 1.02 |
| O a | 0.0021 | 0.0797 | 0.7222 | 0.0053 | 0.0055 | 0.0081 | 0.0063 | 0.50 |
| O a | 0.4822 | 0.0717 | 0.5367 | 0.0054 | 0.0056 | 0.0082 | 0.0064 | 0.51 |
| O a | 0.5011 | 0.0722 | 0.8692 | 0.0055 | 0.0060 | 0.0078 | 0.0064 | 0.51 |
| O a | 0.1650 | 0.3514 | 0.9462 | 0.0052 | 0.0057 | 0.0103 | 0.0070 | 0.56 |
| O a | 0.2050 | 0.3438 | 0.6335 | 0.0054 | 0.0057 | 0.0104 | 0.0071 | 0.56 |
| O a | 0.6525 | 0.3404 | 0.8150 | 0.0053 | 0.0056 | 0.0113 | 0.0074 | 0.58 |
| O a | 0.5188 | 0.1014 | 0.2241 | 0.0053 | 0.0057 | 0.0108 | 0.0073 | 0.57 |
| O a | 0.9786 | 0.1064 | 0.0592 | 0.0052 | 0.0056 | 0.0110 | 0.0072 | 0.57 |
| O a | 0.0085 | 0.0962 | 0.3615 | 0.0056 | 0.0060 | 0.0098 | 0.0071 | 0.56 |
| O a | 0.1772 | 0.3742 | 0.3236 | 0.0057 | 0.0057 | 0.0090 | 0.0068 | 0.54 |
| O a | 0.7072 | 0.3720 | 0.1384 | 0.0057 | 0.0058 | 0.0115 | 0.0077 | 0.60 |
| O a | 0.6686 | 0.3671 | 0.4699 | 0.0054 | 0.0059 | 0.0093 | 0.0069 | 0.54 |
| Na a | 0.3550 | 0.5625 | 0.8629 | 0.0127 | 0.0145 | 0.0393 | 0.0222 | 1.75 |
| Na a | 0.8172 | 0.8868 | 0.1283 | 0.0131 | 0.0187 | 0.0300 | 0.0206 | 1.63 |
| S a | 0.2859 | 0.7283 | 0.1880 | 0.0077 | 0.0087 | 0.0150 | 0.0105 | 0.83 |
| S a | 0.8281 | 0.7053 | 0.8109 | 0.0089 | 0.0097 | 0.0146 | 0.0111 | 0.87 |
| Cu a | 0.6970 | 0.6076 | 0.5557 | 0.0079 | 0.0096 | 0.0128 | 0.0101 | 0.80 |
| Cu a | 0.5101 | 0.8388 | 0.7544 | 0.0075 | 0.0122 | 0.0212 | 0.0136 | 1.07 |
| Cu a | 0.0253 | 0.8513 | 0.6837 | 0.0072 | 0.0243 | 0.0272 | 0.0196 | 1.55 |
| Ag a | 0.2103 | 0.5890 | 0.5657 | 0.0092 | 0.0105 | 0.0193 | 0.0130 | 1.02 |
| Ag a | 0.9332 | 0.7220 | 0.3697 | 0.0100 | 0.0140 | 0.0261 | 0.0167 | 1.32 |
| In a | 0.4626 | 0.8137 | 0.4676 | 0.0064 | 0.0090 | 0.0129 | 0.0094 | 0.74 |
| In a | 0.3453 | 0.4489 | 0.1579 | 0.0054 | 0.0063 | 0.0073 | 0.0064 | 0.50 |
| Sn a | 0.3380 | 0.2014 | 0.7501 | 0.0038 | 0.0039 | 0.0057 | 0.0044 | 0.35 |
| Sn a | 0.8321 | 0.2154 | 0.9250 | 0.0036 | 0.0039 | 0.0066 | 0.0047 | 0.37 |
| Sn a | 0.8388 | 0.2420 | 0.2671 | 0.0038 | 0.0040 | 0.0066 | 0.0048 | 0.38 |
| Sn a | 0.3428 | 0.2147 | 0.4211 | 0.0037 | 0.0040 | 0.0062 | 0.0046 | 0.37 |

| T (K) | Mean U of Li | Mean U of O | Mean U of Na | Mean U of S | Mean U of Cu | Mean U of Ag | Mean U of In | Mean U of Sn |
| --- | --- | --- | --- | --- | --- | --- | --- | --- |
| 0 | 0.0072 | 0.0029 | 0.0055 | 0.0029 | 0.0026 | 0.0021 | 0.0014 | 0.0010 |
| 100 | 0.0081 | 0.0037 | 0.0086 | 0.0045 | 0.0053 | 0.0053 | 0.0029 | 0.0018 |
| 200 | 0.0107 | 0.0052 | 0.0147 | 0.0075 | 0.0098 | 0.0100 | 0.0054 | 0.0032 |
| 300 | 0.0139 | 0.0070 | 0.0214 | 0.0108 | 0.0144 | 0.0148 | 0.0079 | 0.0046 |
| 400 | 0.0176 | 0.0089 | 0.0282 | 0.0141 | 0.0191 | 0.0197 | 0.0105 | 0.0061 |
| 600 | 0.0252 | 0.0128 | 0.0419 | 0.0209 | 0.0286 | 0.0295 | 0.0156 | 0.0091 |
| 900 | 0.0370 | 0.0189 | 0.0626 | 0.0312 | 0.0427 | 0.0442 | 0.0234 | 0.0136 |

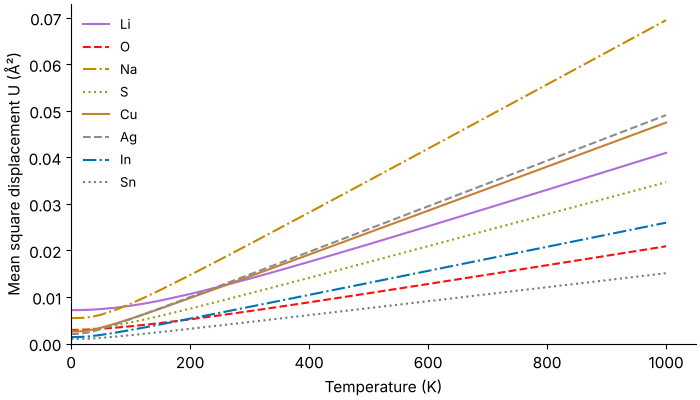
The harmonic mean square displacement along one direction in F1, averaged over directions and over each element's atoms. What remains at 0 K is zero-point motion.

### The strongest X-ray line, worked through

For 0 1 −1, d = 7.5780 Å, so 2θ = 11.67° and sin θ/λ = 0.0660 per Å. Each element's sum is over its atoms in the calculated cell of 30, and holds their phases and thermal factors.

| Element | f (electrons) | Sum, real part | Imaginary part |
| --- | --- | --- | --- |
| Li | 2.54 | −0.111 | −1.173 |
| O | 7.65 | 0.055 | 0.256 |
| Na | 10.32 | −0.256 | −1.939 |
| S | 15.13 | −0.180 | −0.864 |
| Cu | 28.09 | 2.295 | 1.687 |
| Ag | 45.55 | 0.388 | 0.941 |
| In | 47.31 | −0.820 | 1.786 |
| Sn | 48.23 | 0.053 | 0.149 |

Adding f times each sum gives |F| = 153.3 electrons. The line's strength is |F|² times the number of equivalent reflections, 2, times the Lorentz and polarisation factor (1 + cos²2θ)/(sin²θ·cos θ) = 190.6. Neutrons have the same form without the factor 1 + cos²2θ.

### Lines

From 2θ = 3.1° to 70°, 274 distinct reflections reach 1% of the strongest for X-rays or for neutrons. These are the 150 strongest. Reflections that overlap are listed apart.

| h k l | d (Å) | 2θ (°) | Equivalents | X-ray F (electrons) | X-ray strength (strongest = 100) | Neutron F (fm) | Neutron strength (strongest = 100) |
| --- | --- | --- | --- | --- | --- | --- | --- |
| 0 0 1 | 8.8130 | 10.03 | 2 | 112.1 | 72.6 | 17.6 | 40.5 |
| 0 1 0 | 8.4458 | 10.47 | 2 | 54.2 | 15.6 | 28.8 | 100.0 |
| 0 1 −1 | 7.5780 | 11.67 | 2 | 153.3 | 100.0 | 26.5 | 68.2 |
| 1 0 0 | 5.3894 | 16.43 | 2 | 54.8 | 6.4 | 4.7 | 1.1 |
| 0 1 1 | 5.2432 | 16.90 | 2 | 62.6 | 7.8 | 10.2 | 4.9 |
| 0 1 −2 | 4.6345 | 19.14 | 2 | 89.5 | 12.4 | 35.9 | 47.4 |
| 1 0 −1 | 4.6250 | 19.17 | 2 | 85.5 | 11.3 | 23.2 | 19.7 |
| 1 0 1 | 4.5711 | 19.40 | 2 | 60.5 | 5.5 | 16.3 | 9.5 |
| 1 1 0 | 4.4774 | 19.81 | 2 | 51.8 | 3.9 | 8.7 | 2.6 |
| 0 2 −1 | 4.4726 | 19.83 | 2 | 41.7 | 2.5 | 9.8 | 3.3 |
| 1 −1 1 | 4.4297 | 20.03 | 2 | 81.7 | 9.4 | 28.8 | 27.9 |
| 0 0 2 | 4.4065 | 20.14 | 2 | 51.9 | 3.8 | 17.5 | 10.2 |
| 1 1 −1 | 4.3551 | 20.38 | 2 | 83.7 | 9.5 | 19.7 | 12.7 |
| 0 2 0 | 4.2229 | 21.02 | 2 | 201.0 | 51.6 | 26.0 | 20.7 |
| −1 1 1 | 3.8120 | 23.32 | 2 | 60.6 | 3.8 | 17.1 | 7.3 |
| 0 2 −2 | 3.7890 | 23.46 | 2 | 116.8 | 13.9 | 8.1 | 1.6 |
| 1 1 1 | 3.7065 | 23.99 | 2 | 125.5 | 15.3 | 21.6 | 11.1 |
| 1 −2 1 | 3.4899 | 25.50 | 2 | 93.9 | 7.5 | 2.9 | 0.2 |
| 0 1 2 | 3.4405 | 25.88 | 2 | 114.2 | 10.8 | 4.6 | 0.4 |
| 1 2 −1 | 3.3955 | 26.22 | 2 | 89.5 | 6.4 | 15.5 | 4.8 |
| 1 0 2 | 3.3896 | 26.27 | 2 | 92.7 | 6.9 | 5.5 | 0.6 |
| 0 2 1 | 3.3727 | 26.41 | 2 | 90.5 | 6.5 | 8.1 | 1.3 |
| 1 2 0 | 3.2726 | 27.23 | 2 | 100.4 | 7.5 | 10.9 | 2.2 |
| 0 1 −3 | 3.1395 | 28.41 | 2 | 55.9 | 2.1 | 16.9 | 4.9 |
| 1 2 −2 | 3.0737 | 29.03 | 2 | 5.9 | 0.0 | 16.3 | 4.4 |
| 0 3 −1 | 3.0069 | 29.69 | 2 | 84.9 | 4.4 | 15.9 | 4.0 |
| 0 2 −3 | 2.9480 | 30.29 | 2 | 152.6 | 13.8 | 31.6 | 15.2 |
| 0 0 3 | 2.9377 | 30.40 | 2 | 75.5 | 3.3 | 15.6 | 3.7 |
| −1 1 2 | 2.9315 | 30.47 | 2 | 96.8 | 5.5 | 10.0 | 1.5 |
| −1 2 1 | 2.8998 | 30.81 | 2 | 155.3 | 13.7 | 7.7 | 0.9 |
| 1 1 2 | 2.8694 | 31.14 | 2 | 95.8 | 5.1 | 17.4 | 4.4 |
| 1 2 1 | 2.8198 | 31.71 | 2 | 93.0 | 4.6 | 7.5 | 0.8 |
| 0 3 0 | 2.8153 | 31.76 | 2 | 142.1 | 10.8 | 15.4 | 3.3 |
| 1 1 −3 | 2.7151 | 32.96 | 2 | 149.6 | 11.0 | 12.9 | 2.2 |
| 1 −1 3 | 2.7105 | 33.02 | 2 | 225.7 | 25.0 | 15.9 | 3.3 |
| 2 0 0 | 2.6947 | 33.22 | 2 | 198.0 | 19.0 | 6.1 | 0.5 |
| 1 −3 1 | 2.6604 | 33.66 | 2 | 174.6 | 14.3 | 20.7 | 5.4 |
| 0 2 2 | 2.6216 | 34.17 | 2 | 207.4 | 19.6 | 30.2 | 11.1 |
| 1 −2 3 | 2.5968 | 34.51 | 2 | 190.7 | 16.2 | 44.4 | 23.4 |
| 1 0 −3 | 2.5937 | 34.55 | 2 | 239.8 | 25.6 | 53.0 | 33.4 |
| 1 3 −1 | 2.5925 | 34.57 | 2 | 161.0 | 11.5 | 13.2 | 2.1 |
| 2 −1 0 | 2.5918 | 34.58 | 2 | 91.6 | 3.7 | 63.8 | 48.3 |
| 2 0 −1 | 2.5865 | 34.65 | 2 | 103.5 | 4.7 | 14.7 | 2.6 |
| 1 2 −3 | 2.5759 | 34.80 | 2 | 123.7 | 6.7 | 49.3 | 28.6 |
| 2 0 1 | 2.5675 | 34.92 | 2 | 53.3 | 1.2 | 23.0 | 6.2 |
| 1 0 3 | 2.5652 | 34.95 | 2 | 134.5 | 7.9 | 60.1 | 42.0 |
| 1 −3 2 | 2.5648 | 34.96 | 2 | 91.2 | 3.6 | 25.4 | 7.5 |
| 2 −1 1 | 2.5535 | 35.12 | 2 | 85.5 | 3.1 | 3.9 | 0.2 |
| 2 1 0 | 2.5433 | 35.26 | 2 | 257.1 | 28.1 | 64.1 | 47.0 |
| 1 −3 0 | 2.5294 | 35.46 | 2 | 105.0 | 4.6 | 13.1 | 2.0 |
| 0 3 −3 | 2.5260 | 35.51 | 2 | 136.9 | 7.9 | 22.6 | 5.8 |
| 2 1 −1 | 2.5247 | 35.53 | 2 | 127.4 | 6.8 | 25.9 | 7.6 |
| 0 1 3 | 2.5131 | 35.70 | 2 | 139.9 | 8.1 | 31.7 | 11.2 |
| 1 3 −2 | 2.5125 | 35.71 | 2 | 98.7 | 4.0 | 21.2 | 5.0 |
| 1 3 0 | 2.4626 | 36.46 | 2 | 97.4 | 3.8 | 10.4 | 1.2 |
| 0 3 1 | 2.4435 | 36.75 | 2 | 100.2 | 3.9 | 26.8 | 7.6 |
| 2 1 1 | 2.3698 | 37.94 | 2 | 86.2 | 2.7 | 25.4 | 6.5 |
| 2 −2 1 | 2.3371 | 38.49 | 2 | 144.7 | 7.4 | 26.3 | 6.8 |
| 2 −1 2 | 2.3337 | 38.55 | 2 | 100.7 | 3.5 | 18.6 | 3.4 |
| 2 1 −2 | 2.3254 | 38.69 | 2 | 106.2 | 3.9 | 15.5 | 2.3 |
| 2 0 −2 | 2.3125 | 38.91 | 2 | 122.6 | 5.1 | 19.1 | 3.5 |
| 2 −2 0 | 2.3060 | 39.03 | 2 | 216.7 | 16.0 | 10.9 | 1.1 |
| 1 −3 3 | 2.3032 | 39.08 | 2 | 124.0 | 5.2 | 64.6 | 39.6 |
| −1 1 3 | 2.2961 | 39.20 | 2 | 142.7 | 6.9 | 69.6 | 45.7 |
| 2 0 2 | 2.2856 | 39.39 | 2 | 97.0 | 3.1 | 26.5 | 6.6 |
| 2 2 −1 | 2.2802 | 39.49 | 2 | 167.9 | 9.3 | 47.2 | 20.8 |
| 1 3 −3 | 2.2716 | 39.64 | 2 | 82.9 | 2.3 | 19.7 | 3.6 |
| 1 1 3 | 2.2596 | 39.86 | 2 | 153.4 | 7.6 | 10.4 | 1.0 |
| 0 4 −1 | 2.2402 | 40.22 | 2 | 174.5 | 9.7 | 32.1 | 9.3 |
| 2 2 0 | 2.2387 | 40.25 | 2 | 72.9 | 1.7 | 62.0 | 34.6 |
| 0 4 −2 | 2.2363 | 40.30 | 2 | 179.7 | 10.2 | 21.8 | 4.3 |
| 2 −2 2 | 2.2149 | 40.70 | 2 | 113.0 | 4.0 | 17.9 | 2.8 |
| 1 3 1 | 2.1991 | 41.01 | 2 | 120.5 | 4.4 | 8.4 | 0.6 |
| 2 2 −2 | 2.1776 | 41.43 | 2 | 203.0 | 12.3 | 36.4 | 11.4 |
| 1 1 −4 | 2.1529 | 41.93 | 2 | 140.3 | 5.7 | 30.0 | 7.5 |
| −2 1 2 | 2.1461 | 42.07 | 2 | 115.4 | 3.8 | 24.7 | 5.1 |
| 0 3 −4 | 2.1398 | 42.20 | 2 | 202.6 | 11.7 | 35.7 | 10.6 |
| −2 2 1 | 2.1379 | 42.24 | 2 | 156.1 | 6.9 | 37.3 | 11.5 |
| 1 2 −4 | 2.1257 | 42.49 | 2 | 90.0 | 2.3 | 28.0 | 6.4 |
| 0 4 0 | 2.1115 | 42.79 | 2 | 35.4 | 0.3 | 56.6 | 25.9 |
| 2 2 1 | 2.0740 | 43.60 | 2 | 33.8 | 0.3 | 19.8 | 3.1 |
| 0 3 2 | 2.0648 | 43.81 | 2 | 17.1 | 0.1 | 25.1 | 4.9 |
| 1 0 −4 | 2.0489 | 44.17 | 2 | 121.6 | 3.8 | 32.8 | 8.2 |
| 2 −1 3 | 2.0428 | 44.30 | 2 | 131.7 | 4.4 | 28.8 | 6.3 |
| 2 −3 1 | 2.0378 | 44.42 | 2 | 119.6 | 3.6 | 30.2 | 6.9 |
| 1 −3 4 | 1.9970 | 45.38 | 2 | 76.3 | 1.4 | 29.1 | 6.2 |
| 2 −3 2 | 1.9916 | 45.51 | 2 | 148.5 | 5.3 | 27.9 | 5.7 |
| 1 −4 3 | 1.9735 | 45.95 | 2 | 216.1 | 11.0 | 99.2 | 70.2 |
| 2 0 3 | 1.9729 | 45.96 | 2 | 161.5 | 6.2 | 41.1 | 12.0 |
| 0 1 4 | 1.9690 | 46.06 | 2 | 117.3 | 3.2 | 24.9 | 4.4 |
| −1 2 3 | 1.9659 | 46.14 | 2 | 194.0 | 8.8 | 92.8 | 61.0 |
| 2 3 0 | 1.9157 | 47.42 | 2 | 229.6 | 11.6 | 93.7 | 59.4 |
| 0 4 1 | 1.9066 | 47.66 | 2 | 90.5 | 1.8 | 33.1 | 7.4 |
| 0 4 −4 | 1.8945 | 47.98 | 2 | 132.1 | 3.7 | 22.1 | 3.2 |
| 2 2 2 | 1.8532 | 49.12 | 2 | 128.3 | 3.3 | 24.7 | 3.9 |
| 2 1 3 | 1.8189 | 50.11 | 2 | 97.5 | 1.8 | 24.3 | 3.6 |
| 0 5 −2 | 1.8043 | 50.54 | 2 | 92.3 | 1.6 | 28.8 | 5.0 |
| 0 5 −1 | 1.7791 | 51.31 | 2 | 84.9 | 1.3 | 27.5 | 4.5 |
| 2 1 −4 | 1.7726 | 51.51 | 2 | 114.8 | 2.4 | 33.5 | 6.6 |
| 1 1 −5 | 1.7634 | 51.80 | 2 | 94.4 | 1.6 | 33.9 | 6.7 |
| 0 0 5 | 1.7626 | 51.83 | 2 | 92.3 | 1.5 | 26.3 | 4.0 |
| 2 −2 4 | 1.7605 | 51.89 | 2 | 105.0 | 2.0 | 34.3 | 6.8 |
| 0 3 3 | 1.7477 | 52.30 | 2 | 107.6 | 2.0 | 34.0 | 6.6 |
| 3 1 −1 | 1.7410 | 52.52 | 2 | 83.3 | 1.2 | 23.5 | 3.2 |
| 0 2 4 | 1.7202 | 53.20 | 2 | 146.4 | 3.6 | 36.4 | 7.4 |
| 1 −3 5 | 1.7182 | 53.27 | 2 | 125.9 | 2.7 | 42.1 | 9.9 |
| 2 0 −4 | 1.7168 | 53.32 | 2 | 111.0 | 2.1 | 27.5 | 4.2 |
| 2 4 −2 | 1.6978 | 53.96 | 2 | 115.2 | 2.2 | 34.4 | 6.5 |
| 1 5 −2 | 1.6960 | 54.03 | 2 | 64.7 | 0.7 | 25.0 | 3.4 |
| 0 5 0 | 1.6892 | 54.26 | 2 | 167.3 | 4.5 | 6.3 | 0.2 |
| 2 −4 0 | 1.6890 | 54.27 | 2 | 255.0 | 10.5 | 86.9 | 40.8 |
| 2 −3 4 | 1.6856 | 54.38 | 2 | 97.5 | 1.5 | 25.4 | 3.5 |
| 3 1 1 | 1.6850 | 54.41 | 2 | 151.8 | 3.7 | 30.1 | 4.9 |
| 1 −5 3 | 1.6830 | 54.48 | 2 | 178.4 | 5.1 | 52.8 | 15.0 |
| −1 3 3 | 1.6764 | 54.71 | 2 | 202.5 | 6.5 | 50.9 | 13.9 |
| 0 4 −5 | 1.6747 | 54.77 | 2 | 112.2 | 2.0 | 30.0 | 4.8 |
| 1 5 −3 | 1.6573 | 55.39 | 2 | 233.3 | 8.4 | 83.4 | 36.4 |
| 3 2 −1 | 1.6512 | 55.62 | 2 | 99.9 | 1.5 | 25.5 | 3.4 |
| 1 3 3 | 1.6490 | 55.70 | 2 | 230.9 | 8.1 | 81.4 | 34.4 |
| 2 4 0 | 1.6363 | 56.17 | 2 | 174.7 | 4.6 | 46.0 | 10.8 |
| 1 −5 0 | 1.6271 | 56.51 | 2 | 125.8 | 2.3 | 32.0 | 5.2 |
| 2 3 2 | 1.6157 | 56.95 | 2 | 117.4 | 2.0 | 30.8 | 4.8 |
| −2 1 4 | 1.6047 | 57.38 | 2 | 154.5 | 3.4 | 38.1 | 7.2 |
| 1 4 2 | 1.5953 | 57.74 | 2 | 156.2 | 3.4 | 43.1 | 9.1 |
| 0 2 −6 | 1.5698 | 58.77 | 2 | 248.0 | 8.3 | 94.1 | 42.2 |
| 2 −4 4 | 1.5631 | 59.05 | 2 | 160.3 | 3.4 | 32.2 | 4.9 |
| 3 1 −3 | 1.5605 | 59.16 | 2 | 224.1 | 6.7 | 99.2 | 46.5 |
| 3 −1 3 | 1.5580 | 59.26 | 2 | 278.1 | 10.2 | 105.7 | 52.6 |
| 0 3 −6 | 1.5448 | 59.82 | 2 | 141.6 | 2.6 | 59.3 | 16.3 |
| 0 1 −6 | 1.5419 | 59.95 | 2 | 140.9 | 2.6 | 54.8 | 13.9 |
| 3 0 −3 | 1.5417 | 59.95 | 2 | 172.5 | 3.8 | 59.5 | 16.4 |
| 3 −2 3 | 1.5406 | 60.00 | 2 | 103.6 | 1.4 | 52.6 | 12.8 |
| 3 2 −3 | 1.5276 | 60.57 | 2 | 126.6 | 2.0 | 42.3 | 8.1 |
| 3 0 3 | 1.5237 | 60.73 | 2 | 100.0 | 1.3 | 38.6 | 6.8 |
| 2 −5 1 | 1.5068 | 61.49 | 2 | 81.7 | 0.8 | 27.6 | 3.4 |
| 0 6 −2 | 1.5034 | 61.64 | 2 | 115.0 | 1.6 | 33.3 | 4.9 |
| 0 6 −3 | 1.4909 | 62.22 | 2 | 61.6 | 0.5 | 29.0 | 3.7 |
| 0 6 −1 | 1.4733 | 63.04 | 2 | 90.5 | 0.9 | 30.6 | 4.0 |
| 1 −5 5 | 1.4659 | 63.40 | 2 | 105.9 | 1.3 | 29.8 | 3.8 |
| 2 −5 0 | 1.4527 | 64.04 | 2 | 163.1 | 3.0 | 77.4 | 25.2 |
| −2 4 2 | 1.4499 | 64.18 | 2 | 82.7 | 0.8 | 35.4 | 5.3 |
| 1 6 −2 | 1.4369 | 64.84 | 2 | 54.8 | 0.3 | 28.7 | 3.4 |
| 1 6 −3 | 1.4267 | 65.36 | 2 | 125.8 | 1.7 | 70.7 | 20.4 |
| 3 3 1 | 1.4258 | 65.40 | 2 | 117.7 | 1.5 | 27.6 | 3.1 |
| 1 4 3 | 1.4202 | 65.69 | 2 | 117.3 | 1.5 | 66.9 | 18.2 |
| 2 5 0 | 1.4106 | 66.19 | 2 | 28.0 | 0.1 | 42.1 | 7.1 |
| 0 6 0 | 1.4076 | 66.35 | 2 | 117.3 | 1.4 | 44.2 | 7.8 |
| 1 6 −4 | 1.3815 | 67.78 | 2 | 122.6 | 1.5 | 38.6 | 5.8 |
| −2 5 1 | 1.3697 | 68.44 | 2 | 96.9 | 0.9 | 42.2 | 6.8 |
| 4 0 0 | 1.3473 | 69.74 | 2 | 54.8 | 0.3 | 30.5 | 3.5 |

## Limits

As a test, six supercells were drawn from the harmonic phonons' own distribution of displacements, with zero-point motion. This is the rms force that the harmonic constants miss in them, as a share of the whole, at the first of 100, 300 and 600 K where it passes 40%. The test's supercell is smaller than the phonons', and has harmonic constants of its own. A large share need not shift an element's mean frequency much.

| T (K) | All atoms of F1 | Li | O | Na | S | Cu | Ag | In | Sn |
| --- | --- | --- | --- | --- | --- | --- | --- | --- | --- |
| 600 | 35% | 43% | 30% | 56% | 38% | 59% | 50% | 38% | 26% |

Texture, absorption, anomalous scattering and diffuse scattering are left out. Each ordering is periodic, so lines that come only from its order would be weaker, broader or absent in a disordered sample. Neutrons are strongly absorbed by natural In, and that absorption is left out. For Cu in F1 59% of the rms force isn't harmonic at 600 K, so that element's motion is rough from there. No separate long-range electric term is added to the phonons, so the splitting of longitudinal from transverse optical modes is missing at Γ and rough near it.
